# Band edges against the vacuum: Rb3Cu2SeBr3, polymorph S1

The nominal charges in Rb3Cu2SeBr3 are Rb +1, Cu +1, Se -2 and Br -1.

## Set-up

The slabs are cut from polymorph S1, as DFT relaxed it. The slabs are those of the surface energies, with the same indices.

A crystal's levels have no zero of their own, so a slab ties them to the vacuum. A thin slab's own levels are moved by its faces and by confinement, so the crystal's edges are carried into it instead, by the potential at the cores of the atoms in its middle. The ionisation energy runs from the valence top to the vacuum, and the electron affinity from the conduction bottom. Both depend on the face, through its dipole.

## The crystal

In r²SCAN+rVV10 on a 5×4×1 mesh, VASP printed the potential at each atom's core, and the levels at the k-points of the two edges:

```
 average (electrostatic) potential at core
       1 -63.1674       2 -63.1673       3 -63.2231       4 -63.1687       5 -63.1640
       6 -63.3271       7 -63.2229       8 -63.3302       9 -61.3046      10 -61.3053
      11 -61.2949      12 -61.2975      13 -68.6532      14 -68.6516      15 -68.8483
      16 -68.6540      17 -68.6490      18 -68.8474      19 -68.6451      20 -68.6492
      21 -68.6323      22 -68.6447      23 -68.6516      24 -68.6317      25 -59.8618
      26 -59.8477      27 -59.8108      28 -59.8550      29 -59.8140      30 -59.9832
      31 -59.8466      32 -59.8622      33 -59.8759      34 -59.8546      35 -59.9788
      36 -59.8771

 k-point     9 :       0.0000    0.5000    0.0000
  band No.  band energies     occupation 
    150       0.6633      2.00000
    151       1.2038      2.00000
    152       1.2051      2.00000
    153       3.0507      0.00000
    154       3.0547      0.00000
    155       3.8035      0.00000

 k-point     1 :       0.0000    0.0000    0.0000
  band No.  band energies     occupation 
    150       0.8638      2.00000
    151       0.9508      2.00000
    152       1.0357      2.00000
    153       2.2568      0.00000
    154       2.8811      0.00000
    155       3.1179      0.00000
```

The highest filled level is 1.205 eV and the lowest empty one 2.257, on the crystal's own zero. The band structure of this state, which has more k-points and is given with its DFT results, found its top 0.000 eV above the mesh's, so at 1.205 eV, and a gap of 1.052.

## The (1 0 −7) face

The slab has 108 atoms in 3 repeats of the crystal, and as cut is 9.7 Å thick. No thicker one was run in DFT.

This is VASP's electrostatic energy of an electron, averaged over planes, on the slab's own zero. Each pair is a height above the slab's middle in Å and the energy in eV.

```
−12.30 2.210; −11.80 2.210; −11.30 2.210; −10.80 2.210; −10.30 2.211; −9.80 2.211; −9.30 2.211; −8.80 2.211; −8.30 2.211; −7.80 2.211; −7.30 2.208; −6.80 2.196; −6.30 2.144; −5.80 1.930; −5.30 1.093; −4.80 −0.828; −4.30 −3.494; −3.80 −5.663; −3.30 −6.028; −2.80 −4.320; −2.30 −1.505; −1.80 −0.031; −1.30 −1.051; −0.80 −3.710; −0.30 −5.715; 0.20 −5.895; 0.70 −4.066; 1.20 −1.467; 1.70 −0.042; 2.20 −1.097; 2.70 −3.941; 3.20 −5.876; 3.70 −5.848; 4.20 −3.843; 4.70 −1.250; 5.20 0.873; 5.70 1.820; 6.20 2.120; 6.70 2.189; 7.20 2.205; 7.70 2.209; 8.20 2.209; 8.70 2.209; 9.20 2.209; 9.70 2.209; 10.20 2.209; 10.70 2.209; 11.20 2.208; 11.70 2.208; 12.20 2.208
```

The vacuum level, read 1.5 Å from the cell's edge, is 2.210 eV below the slab and 2.208 above it. It changes by 0.001 eV over the next 0.7 Å inward.

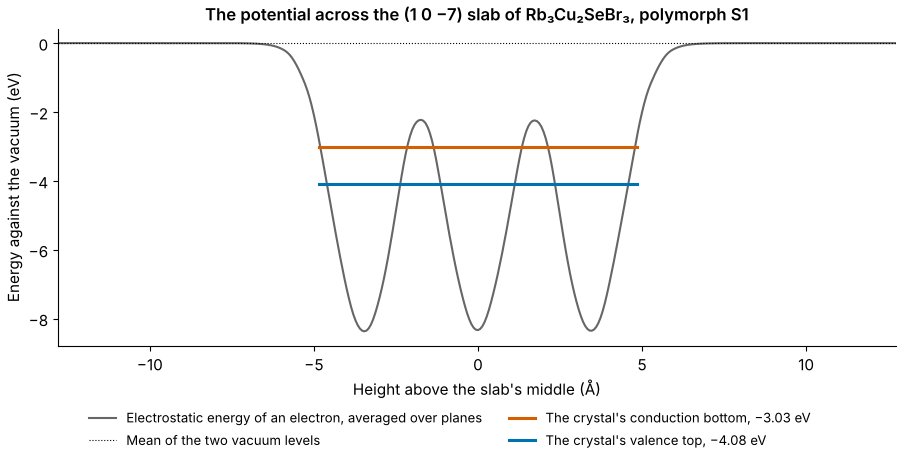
The potential across the (1 0 −7) slab in r²SCAN+rVV10, with the crystal's band edges placed on it.

VASP printed the potential at each atom's core, and the levels at the k-points of the slab's highest filled one and its lowest empty one:

```
 average (electrostatic) potential at core
       1 -66.2462       2 -65.6678       3 -66.0520       4 -66.1733       5 -66.0883
       6 -66.2854       7 -66.1867       8 -66.4030       9 -66.5188      10 -66.2647
      11 -66.3215      12 -66.3062      13 -66.3076      14 -66.3189      15 -66.2660
      16 -66.5181      17 -66.3980      18 -66.1878      19 -66.2801      20 -66.0744
      21 -66.1429      22 -66.0554      23 -65.6541      24 -66.2249      25 -63.7772
      26 -64.0024      27 -64.4043      28 -64.3826      29 -64.3683      30 -64.7233
      31 -64.7250      32 -64.3680      33 -64.3859      34 -64.3988      35 -63.9757
      36 -63.7736      37 -71.6749      38 -71.3839      39 -71.4797      40 -71.4790
      41 -71.5133      42 -71.5215      43 -71.5229      44 -71.5359      45 -71.5301
      46 -71.6066      47 -71.5076      48 -72.4273      49 -71.9123      50 -71.6441
      51 -71.7276      52 -71.7106      53 -71.7116      54 -71.7052      55 -71.7110
      56 -71.7210      57 -71.7210      58 -71.7475      59 -71.6691      60 -71.9116
      61 -72.3725      62 -71.4913      63 -71.5895      64 -71.5175      65 -71.5337
      66 -71.5296      67 -71.5274      68 -71.5269      69 -71.4942      70 -71.4953
      71 -71.3926      72 -71.6712      73 -63.1967      74 -63.0022      75 -63.1411
      76 -63.1247      77 -63.1597      78 -63.1551      79 -63.1489      80 -63.1705
      81 -63.1756      82 -63.2722      83 -63.3213      84 -63.4452      85 -62.9798
      86 -62.8098      87 -62.8618      88 -62.8677      89 -62.8601      90 -62.8475
      91 -62.8541      92 -62.8743      93 -62.8645      94 -62.8850      95 -62.8486
      96 -62.9695      97 -63.4060      98 -63.3056      99 -63.2615     100 -63.1681
     101 -63.1743     102 -63.1600     103 -63.1562     104 -63.1651     105 -63.1318
     106 -63.1570     107 -63.0149     108 -63.2098

 k-point     3 :       0.5000    0.0000    0.0000
  band No.  band energies     occupation 
    454      -2.0467      2.00000
    455      -1.8289      2.00000
    456      -1.8224      2.00000
    457      -0.2158      0.00000
    458      -0.2086      0.00000
    459       0.1490      0.00000

 k-point     1 :       0.0000    0.0000    0.0000
  band No.  band energies     occupation 
    454      -2.0634      2.00000
    455      -1.9238      2.00000
    456      -1.9026      2.00000
    457      -0.3771      0.00000
    458      -0.2846      0.00000
    459      -0.2273      0.00000
```

The potential at each atom's core, in eV, is compared with that at the same site of the crystal. The atoms marked as inner give the shift between the two zeros, and the others show how far the face's influence reaches.

| Atom | Height (Å) | In the slab | In the crystal | Shift | Inner |
| --- | --- | --- | --- | --- | --- |
| Se 25 | −4.89 | −63.777 | −61.297 | −2.480 |  |
| Cu 1 | −4.83 | −66.246 | −63.330 | −2.916 |  |
| Rb 73 | −4.53 | −63.197 | −59.983 | −3.214 |  |
| Se 26 | −4.31 | −64.002 | −61.305 | −2.698 |  |
| Br 38 | −4.29 | −71.384 | −68.632 | −2.752 |  |
| Br 37 | −4.28 | −71.675 | −68.847 | −2.828 |  |
| Rb 74 | −4.15 | −63.002 | −59.814 | −3.188 |  |
| Rb 75 | −4.10 | −63.141 | −59.877 | −3.264 |  |
| Br 39 | −4.01 | −71.480 | −68.653 | −2.826 |  |
| Br 40 | −3.94 | −71.479 | −68.645 | −2.834 |  |
| Rb 76 | −3.91 | −63.125 | −59.848 | −3.277 |  |
| Rb 77 | −3.79 | −63.160 | −59.862 | −3.297 |  |
| Br 41 | −3.79 | −71.513 | −68.652 | −2.862 |  |
| Br 42 | −3.65 | −71.522 | −68.649 | −2.872 |  |
| Rb 78 | −3.63 | −63.155 | −59.855 | −3.300 |  |
| Cu 4 | −3.61 | −66.173 | −63.164 | −3.009 |  |
| Br 43 | −3.50 | −71.523 | −68.649 | −2.874 |  |
| Rb 79 | −3.49 | −63.149 | −59.855 | −3.294 |  |
| Cu 5 | −3.47 | −66.088 | −63.167 | −2.921 |  |
| Br 44 | −3.37 | −71.536 | −68.652 | −2.884 |  |
| Rb 80 | −3.34 | −63.170 | −59.862 | −3.309 |  |
| Rb 81 | −3.21 | −63.176 | −59.847 | −3.329 |  |
| Br 45 | −3.21 | −71.530 | −68.645 | −2.885 |  |
| Br 46 | −3.10 | −71.607 | −68.654 | −2.953 |  |
| Cu 2 | −3.04 | −65.668 | −63.167 | −2.500 |  |
| Rb 82 | −3.04 | −63.272 | −59.876 | −3.396 |  |
| Se 27 | −2.99 | −64.404 | −61.305 | −3.099 |  |
| Rb 83 | −2.95 | −63.321 | −59.811 | −3.511 |  |
| Br 47 | −2.89 | −71.508 | −68.632 | −2.875 |  |
| Br 48 | −2.77 | −72.427 | −68.848 | −3.579 |  |
| Rb 84 | −2.77 | −63.445 | −59.979 | −3.466 |  |
| Cu 6 | −2.76 | −66.285 | −63.223 | −3.062 |  |
| Cu 3 | −2.58 | −66.052 | −63.223 | −2.829 |  |
| Cu 7 | −2.43 | −66.187 | −63.169 | −3.018 |  |
| Cu 8 | −2.37 | −66.403 | −63.327 | −3.076 |  |
| Se 28 | −2.31 | −64.383 | −61.295 | −3.088 |  |
| Cu 9 | −1.29 | −66.519 | −63.330 | −3.189 | yes |
| Se 29 | −1.28 | −64.368 | −61.297 | −3.071 | yes |
| Cu 10 | −1.11 | −66.265 | −63.167 | −3.097 | yes |
| Rb 85 | −0.91 | −62.980 | −59.983 | −2.997 | yes |
| Cu 11 | −0.79 | −66.322 | −63.223 | −3.099 | yes |
| Br 49 | −0.75 | −71.912 | −68.847 | −3.065 | yes |
| Br 50 | −0.71 | −71.644 | −68.632 | −3.012 | yes |
| Rb 86 | −0.60 | −62.810 | −59.814 | −2.996 | yes |
| Se 30 | −0.57 | −64.723 | −61.305 | −3.419 | yes |
| Rb 87 | −0.54 | −62.862 | −59.877 | −2.985 | yes |
| Br 51 | −0.48 | −71.728 | −68.653 | −3.074 | yes |
| Br 52 | −0.39 | −71.711 | −68.645 | −3.066 | yes |
| Rb 88 | −0.35 | −62.868 | −59.848 | −3.020 | yes |
| Rb 89 | −0.24 | −62.860 | −59.862 | −2.998 | yes |
| Br 53 | −0.22 | −71.712 | −68.652 | −3.060 | yes |
| Br 54 | −0.09 | −71.705 | −68.649 | −3.056 | yes |
| Rb 90 | −0.08 | −62.847 | −59.855 | −2.992 | yes |
| Cu 12 | −0.08 | −66.306 | −63.164 | −3.142 | yes |
| Rb 91 | 0.05 | −62.854 | −59.855 | −3.000 | yes |
| Br 55 | 0.06 | −71.711 | −68.649 | −3.062 | yes |
| Cu 13 | 0.07 | −66.308 | −63.167 | −3.140 | yes |
| Br 56 | 0.19 | −71.721 | −68.652 | −3.069 | yes |
| Rb 92 | 0.21 | −62.874 | −59.862 | −3.012 | yes |
| Rb 93 | 0.33 | −62.864 | −59.847 | −3.018 | yes |
| Br 57 | 0.36 | −71.721 | −68.645 | −3.076 | yes |
| Br 58 | 0.46 | −71.748 | −68.654 | −3.094 | yes |
| Rb 94 | 0.52 | −62.885 | −59.876 | −3.009 | yes |
| Se 31 | 0.57 | −64.725 | −61.305 | −3.420 | yes |
| Rb 95 | 0.58 | −62.849 | −59.811 | −3.038 | yes |
| Br 59 | 0.70 | −71.669 | −68.632 | −3.037 | yes |
| Br 60 | 0.74 | −71.912 | −68.848 | −3.063 | yes |
| Cu 14 | 0.79 | −66.319 | −63.223 | −3.096 | yes |
| Rb 96 | 0.90 | −62.969 | −59.979 | −2.991 | yes |
| Cu 15 | 1.11 | −66.266 | −63.169 | −3.097 | yes |
| Se 32 | 1.28 | −64.368 | −61.295 | −3.073 | yes |
| Cu 16 | 1.29 | −66.518 | −63.327 | −3.191 | yes |
| Se 33 | 2.29 | −64.386 | −61.297 | −3.088 |  |
| Cu 17 | 2.35 | −66.398 | −63.330 | −3.068 |  |
| Cu 18 | 2.43 | −66.188 | −63.167 | −3.020 |  |
| Cu 22 | 2.57 | −66.055 | −63.223 | −2.832 |  |
| Br 61 | 2.73 | −72.373 | −68.847 | −3.525 |  |
| Rb 97 | 2.75 | −63.406 | −59.983 | −3.423 |  |
| Cu 19 | 2.77 | −66.280 | −63.223 | −3.057 |  |
| Br 62 | 2.86 | −71.491 | −68.632 | −2.860 |  |
| Rb 98 | 2.93 | −63.306 | −59.814 | −3.492 |  |
| Cu 23 | 2.94 | −65.654 | −63.169 | −2.485 |  |
| Se 34 | 3.00 | −64.399 | −61.305 | −3.094 |  |
| Rb 99 | 3.01 | −63.261 | −59.877 | −3.384 |  |
| Br 63 | 3.09 | −71.590 | −68.653 | −2.936 |  |
| Br 64 | 3.18 | −71.517 | −68.645 | −2.872 |  |
| Rb 100 | 3.19 | −63.168 | −59.848 | −3.320 |  |
| Rb 101 | 3.31 | −63.174 | −59.862 | −3.312 |  |
| Br 65 | 3.33 | −71.534 | −68.652 | −2.882 |  |
| Rb 102 | 3.46 | −63.160 | −59.855 | −3.305 |  |
| Br 66 | 3.46 | −71.530 | −68.649 | −2.880 |  |
| Cu 20 | 3.47 | −66.074 | −63.164 | −2.910 |  |
| Rb 103 | 3.60 | −63.156 | −59.855 | −3.302 |  |
| Cu 21 | 3.61 | −66.143 | −63.167 | −2.976 |  |
| Br 67 | 3.63 | −71.527 | −68.649 | −2.878 |  |
| Br 68 | 3.75 | −71.527 | −68.652 | −2.875 |  |
| Rb 104 | 3.76 | −63.165 | −59.862 | −3.303 |  |
| Rb 105 | 3.89 | −63.132 | −59.847 | −3.285 |  |
| Br 69 | 3.93 | −71.494 | −68.645 | −2.850 |  |
| Br 70 | 4.00 | −71.495 | −68.654 | −2.841 |  |
| Rb 106 | 4.08 | −63.157 | −59.876 | −3.281 |  |
| Rb 107 | 4.14 | −63.015 | −59.811 | −3.204 |  |
| Br 71 | 4.25 | −71.393 | −68.632 | −2.760 |  |
| Br 72 | 4.28 | −71.671 | −68.848 | −2.823 |  |
| Se 35 | 4.28 | −63.976 | −61.305 | −2.670 |  |
| Rb 108 | 4.53 | −63.210 | −59.979 | −3.231 |  |
| Cu 24 | 4.83 | −66.225 | −63.327 | −2.898 |  |
| Se 36 | 4.91 | −63.774 | −61.295 | −2.479 |  |

The 36 inner atoms' mean shift is −3.078 eV, with a scatter of 0.097 about a slope that, if it went on, would drop 0.02 eV from the middle to a side.

So the crystal's valence top lies at 1.205 + (−3.078) = −1.873 eV on the slab's zero. The ionisation energy is 2.209 − (−1.873) = 4.082 eV, as the mean of 4.08 below and 4.08 above. The electron affinity is that less the gap, 4.082 − 1.052 = 3.030 eV.

To test the mesh, the slab's starting geometry is run on 4×1×1 and on 5×2×1. The cores' potentials and the planar averages, on each in turn:

```
 average (electrostatic) potential at core
       1 -66.1003       2 -65.5419       3 -65.9283       4 -65.9892       5 -65.9542
       6 -66.0961       7 -66.0463       8 -66.2957       9 -66.4032      10 -66.1097
      11 -66.1975      12 -66.1837      13 -66.1870      14 -66.2027      15 -66.1117
      16 -66.4028      17 -66.3091      18 -66.0437      19 -66.0794      20 -65.9561
      21 -65.9771      22 -65.9307      23 -65.5432      24 -66.1022      25 -63.6441
      26 -63.8657      27 -64.3028      28 -64.2487      29 -64.2464      30 -64.5804
      31 -64.5759      32 -64.2450      33 -64.2641      34 -64.3183      35 -63.8530
      36 -63.6396      37 -71.5607      38 -71.2888      39 -71.4452      40 -71.4960
      41 -71.5756      42 -71.6134      43 -71.6378      44 -71.6558      45 -71.6221
      46 -71.6601      47 -71.5264      48 -72.3213      49 -71.7881      50 -71.5789
      51 -71.7443      52 -71.7549      53 -71.7848      54 -71.7984      55 -71.8002
      56 -71.7899      57 -71.7635      58 -71.7529      59 -71.5893      60 -71.7910
      61 -72.3014      62 -71.5144      63 -71.6565      64 -71.6225      65 -71.6596
      66 -71.6445      67 -71.6228      68 -71.5874      69 -71.5088      70 -71.4530
      71 -71.2910      72 -71.5670      73 -63.0921      74 -62.9125      75 -63.0962
      76 -63.1336      77 -63.2217      78 -63.2577      79 -63.2870      80 -63.3108
      81 -63.2766      82 -63.3274      83 -63.3217      84 -63.3435      85 -62.8579
      86 -62.7683      87 -62.8783      88 -62.9040      89 -62.9364      90 -62.9455
      91 -62.9474      92 -62.9426      93 -62.9121      94 -62.8880      95 -62.7727
      96 -62.8594      97 -63.3369      98 -63.3105      99 -63.3259     100 -63.2780
     101 -63.3148     102 -63.2941     103 -63.2668     104 -63.2346     105 -63.1484
     106 -63.1083     107 -62.9195     108 -63.0949

−11.30 2.210; −9.80 2.210; −8.30 2.208; −6.80 2.190; −5.30 1.083; −3.80 −5.693; −2.30 −1.481; −0.80 −3.692; 0.70 −4.048; 2.20 −1.046; 3.70 −5.882; 5.20 0.860; 6.70 2.178; 8.20 2.201; 9.70 2.202; 11.20 2.202

 average (electrostatic) potential at core
       1 -66.1187       2 -65.5593       3 -65.9466       4 -66.0076       5 -65.9724
       6 -66.1144       7 -66.0640       8 -66.3137       9 -66.4212      10 -66.1274
      11 -66.2154      12 -66.2017      13 -66.2047      14 -66.2206      15 -66.1288
      16 -66.4206      17 -66.3266      18 -66.0614      19 -66.0972      20 -65.9739
      21 -65.9947      22 -65.9484      23 -65.5597      24 -66.1201      25 -63.6622
      26 -63.8834      27 -64.3210      28 -64.2665      29 -64.2643      30 -64.5980
      31 -64.5936      32 -64.2625      33 -64.2815      34 -64.3358      35 -63.8702
      36 -63.6567      37 -71.5776      38 -71.3020      39 -71.4517      40 -71.4953
      41 -71.5657      42 -71.5943      43 -71.6126      44 -71.6309      45 -71.6041
      46 -71.6519      47 -71.5296      48 -72.3352      49 -71.8035      50 -71.5870
      51 -71.7438      52 -71.7454      53 -71.7652      54 -71.7725      55 -71.7745
      56 -71.7705      57 -71.7538      58 -71.7521      59 -71.5977      60 -71.8072
      61 -72.3145      62 -71.5174      63 -71.6483      64 -71.6043      65 -71.6344
      66 -71.6192      67 -71.6039      68 -71.5773      69 -71.5073      70 -71.4593
      71 -71.3046      72 -71.5844      73 -63.1095      74 -62.9251      75 -63.1023
      76 -63.1321      77 -63.2111      78 -63.2372      79 -63.2603      80 -63.2845
      81 -63.2571      82 -63.3188      83 -63.3239      84 -63.3570      85 -62.8722
      86 -62.7764      87 -62.8781      88 -62.8941      89 -62.9167      90 -62.9190
      91 -62.9211      92 -62.9232      93 -62.9020      94 -62.8875      95 -62.7811
      96 -62.8746      97 -63.3497      98 -63.3126      99 -63.3173     100 -63.2586
     101 -63.2881     102 -63.2673     103 -63.2466     104 -63.2238     105 -63.1462
     106 -63.1141     107 -62.9324     108 -63.1129

−11.30 2.208; −9.80 2.208; −8.30 2.207; −6.80 2.190; −5.30 1.084; −3.80 −5.691; −2.30 −1.479; −0.80 −3.691; 0.70 −4.046; 2.20 −1.045; 3.70 −5.881; 5.20 0.862; 6.70 2.179; 8.20 2.200; 9.70 2.200; 11.20 2.200
```

The vacuum level less the inner cores' mean is 2.206 − (−66.750) = 68.956 eV on the first, and 2.204 − (−66.752) = 68.956 on the second.

At each point of the relaxation the driver returned the mean vacuum level and the held cores' mean potential, in eV.

| Point | Vacuum | Cores | Difference |
| --- | --- | --- | --- |
| 1 | 2.206 | −66.750 | 68.956 |
| 2 | 2.209 | −66.789 | 68.998 |

For both energies the error in eV is 0.097 for the inner cores' scatter, 0.023 for the field inside, 0.042 for the last step of the relaxation and 0.000 for the mesh, which combine as √(0.097² + 0.023² + 0.042² + 0.000²) = 0.108. The slab's highest filled level lies 0.05 eV above the crystal's valence top. Within the atoms' spheres it is 63% Cu d, 27% Se p and 3% Cu p, with 63% on the 63% of the atoms that lie within 2.5 Å of the outermost. The slab's lowest empty level lies 0.44 eV above the crystal's conduction bottom. Within the atoms' spheres it is 33% Cu d, 28% Cu p and 22% Se p, with 55% on the 63% of the atoms that lie within 2.5 Å of the outermost.

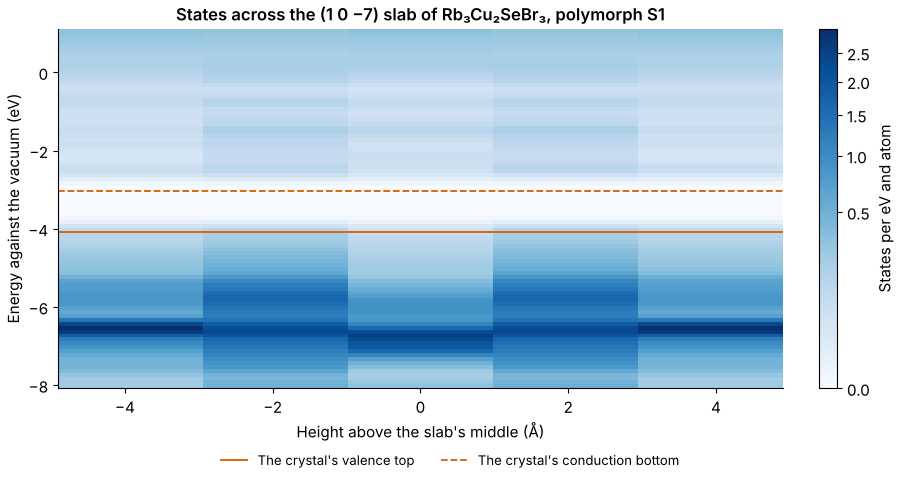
The density of states in slices across the (1 0 −7) slab in r²SCAN+rVV10, counting only what lies within the atoms' spheres, with each atom shared between its two nearest slices. It comes from a 4×1×1 mesh with each level broadened by a Gaussian of 0.1 eV, so edges are blurred and a wide band can show false dips. The colour scale is stretched at its low end, so that faint states show.

These are the states per eV and atom near the edges, by slices of height in Å. Energies are in eV from the crystal's valence top.

| Energy | −4.9 to −2.9 | −2.9 to −1.0 | −1.0 to 1.0 | 1.0 to 2.9 | 2.9 to 4.9 |
| --- | --- | --- | --- | --- | --- |
| −2.35 | 2.377 | 1.829 | 1.115 | 1.860 | 2.333 |
| −2.15 | 0.712 | 1.229 | 0.833 | 1.219 | 0.694 |
| −1.95 | 0.714 | 1.368 | 0.928 | 1.350 | 0.701 |
| −1.75 | 0.827 | 1.630 | 0.887 | 1.639 | 0.842 |
| −1.55 | 0.809 | 1.490 | 0.626 | 1.481 | 0.804 |
| −1.35 | 0.744 | 1.234 | 0.447 | 1.224 | 0.723 |
| −1.15 | 0.495 | 0.811 | 0.289 | 0.862 | 0.519 |
| −0.95 | 0.322 | 0.534 | 0.246 | 0.545 | 0.326 |
| −0.75 | 0.291 | 0.457 | 0.212 | 0.452 | 0.282 |
| −0.55 | 0.243 | 0.372 | 0.165 | 0.369 | 0.239 |
| −0.35 | 0.169 | 0.279 | 0.139 | 0.299 | 0.187 |
| −0.15 | 0.146 | 0.220 | 0.109 | 0.224 | 0.150 |
| 0.05 | 0.104 | 0.148 | 0.060 | 0.154 | 0.109 |
| 0.25 | 0.006 | 0.010 | 0.004 | 0.010 | 0.007 |
| 0.45 | 0.000 | 0.000 | 0.000 | 0.000 | 0.000 |
| 0.65 | 0.000 | 0.000 | 0.000 | 0.000 | 0.000 |
| 0.85 | 0.000 | 0.000 | 0.000 | 0.000 | 0.000 |
| 1.05 | 0.000 | 0.000 | 0.000 | 0.000 | 0.000 |
| 1.25 | 0.001 | 0.002 | 0.001 | 0.001 | 0.001 |
| 1.45 | 0.041 | 0.067 | 0.030 | 0.054 | 0.033 |
| 1.65 | 0.076 | 0.130 | 0.068 | 0.139 | 0.083 |
| 1.85 | 0.033 | 0.092 | 0.069 | 0.094 | 0.035 |
| 2.05 | 0.041 | 0.098 | 0.063 | 0.092 | 0.038 |
| 2.25 | 0.070 | 0.125 | 0.054 | 0.123 | 0.068 |
| 2.45 | 0.063 | 0.146 | 0.101 | 0.151 | 0.066 |
| 2.65 | 0.082 | 0.179 | 0.127 | 0.178 | 0.084 |
| 2.85 | 0.062 | 0.108 | 0.070 | 0.107 | 0.061 |
| 3.05 | 0.059 | 0.085 | 0.057 | 0.085 | 0.058 |
| 3.25 | 0.097 | 0.142 | 0.098 | 0.143 | 0.099 |
| 3.45 | 0.092 | 0.107 | 0.069 | 0.105 | 0.092 |

## The hybrid's correction

A semilocal functional usually puts a crystal's filled levels too high and its gap too narrow. The effect of the hybrid HSE06 is found on a thin slab of 36 atoms cut on (001) and relaxed in PET-MAD, and on the crystal. Each is run in both functionals at one geometry, cutoff (500 eV) and mesh, so that those errors cancel. The slab gives the move of the valence top against the vacuum, and the crystal the change of the gap.

The thin slab in r²SCAN+rVV10, with its cycles, its levels at the two edges and its planar average:

```
       N       E                     dE             d eps       ncg     rms          rms(c)
DAV:   1    -0.531887799984E+03   -0.53189E+03   -0.22144E-03  1200   0.682E-01    0.474E-01
DAV:   2    -0.531887743622E+03    0.56362E-04   -0.11668E-03   975   0.222E-01    0.361E-01
DAV:   3    -0.531887622419E+03    0.12120E-03   -0.44129E-04  1275   0.147E-01    0.130E-01
DAV:   4    -0.531887626828E+03   -0.44091E-05   -0.16527E-04   990   0.101E-01    0.319E-02
DAV:   5    -0.531887622544E+03    0.42840E-05   -0.14050E-05   675   0.125E-02
   1 F= -.53188762E+03 E0= -.53188762E+03  d E =-.961548E-13

 k-point     1 :       0.0000    0.0000    0.0000
  band No.  band energies     occupation 
    150      -0.3534      2.00000
    151      -0.2873      2.00000
    152      -0.1896      2.00000
    153       0.9934      0.00000
    154       1.6173      0.00000
    155       1.8720      0.00000

−24.40 3.566; −23.90 3.567; −23.40 3.567; −22.90 3.567; −22.40 3.567; −21.90 3.567; −21.40 3.567; −20.90 3.566; −20.40 3.565; −19.90 3.562; −19.40 3.549; −18.90 3.496; −18.40 3.271; −17.90 2.246; −17.40 −2.003; −16.90 −4.613; −16.40 −2.269; −15.90 1.847; −15.40 1.303; −14.90 −3.242; −14.40 −4.411; −13.90 −0.762; −13.40 2.274; −12.90 1.285; −12.40 −3.321; −11.90 −4.362; −11.40 −0.642; −10.90 2.325; −10.40 0.967; −9.90 −3.604; −9.40 −4.230; −8.90 −0.150; −8.40 2.274; −7.90 0.543; −7.40 −3.901; −6.90 −3.948; −6.40 0.359; −5.90 2.397; −5.40 0.013; −4.90 −4.099; −4.40 −3.727; −3.90 0.802; −3.40 2.244; −2.90 −0.359; −2.40 −4.257; −1.90 −3.293; −1.40 1.259; −0.90 2.296; −0.40 −1.376; 0.10 −4.235; 0.60 −2.389; 1.10 1.990; 1.60 2.793; 2.10 0.133; 2.60 −4.915; 3.10 −6.194; 3.60 −3.890; 4.10 −2.273; 4.60 −4.399; 5.10 −4.678; 5.60 −2.464; 6.10 −3.404; 6.60 −6.087; 7.10 −5.395; 7.60 −0.607; 8.10 2.635; 8.60 2.324; 9.10 −1.630; 9.60 −4.307; 10.10 −2.031; 10.60 2.107; 11.10 1.848; 11.60 −2.635; 12.10 −4.434; 12.60 −1.245; 13.10 2.154; 13.60 1.655; 14.10 −2.796; 14.60 −4.470; 15.10 −1.316; 15.60 2.121; 16.10 0.650; 16.60 −3.823; 17.10 −4.075; 17.60 0.267; 18.10 2.881; 18.60 3.416; 19.10 3.533; 19.60 3.561; 20.10 3.568; 20.60 3.570; 21.10 3.570; 21.60 3.570; 22.10 3.570; 22.60 3.570; 23.10 3.570; 23.60 3.570; 24.10 3.570; 24.60 3.570
```

The crystal in r²SCAN+rVV10:

```
       N       E                     dE             d eps       ncg     rms          rms(c)
DAV:   1    -0.536561386205E+03   -0.53656E+03   -0.14442E-03  2610   0.474E-01    0.569E-01
DAV:   2    -0.536561391891E+03   -0.56861E-05   -0.25090E-03  2265   0.573E-01    0.193E-01
DAV:   3    -0.536561380550E+03    0.11341E-04   -0.17737E-03  1935   0.573E-01    0.138E-01
DAV:   4    -0.536561218402E+03    0.16215E-03   -0.54527E-04  1920   0.306E-01    0.143E-02
DAV:   5    -0.536561232578E+03   -0.14176E-04   -0.13435E-04  2055   0.398E-02    0.139E-02
DAV:   6    -0.536561229988E+03    0.25907E-05   -0.92635E-06  1095   0.363E-02    0.771E-03
DAV:   7    -0.536561228224E+03    0.17635E-05   -0.43671E-06  1065   0.191E-02    0.965E-03
DAV:   8    -0.536561226532E+03    0.16924E-05   -0.56601E-06  1050   0.283E-02
   1 F= -.53656123E+03 E0= -.53656123E+03  d E =-.140743E-25

 k-point     3 :       0.0000    0.5000    0.0000
  band No.  band energies     occupation 
    150       0.6803      2.00000
    151       1.2227      2.00000
    152       1.2239      2.00000
    153       3.0591      0.00000
    154       3.0632      0.00000
    155       3.8161      0.00000

 k-point     1 :       0.0000    0.0000    0.0000
  band No.  band energies     occupation 
    150       0.8833      2.00000
    151       0.9708      2.00000
    152       1.0563      2.00000
    153       2.2641      0.00000
    154       2.8912      0.00000
    155       3.1310      0.00000
```

The thin slab in HSE06, with its cycles, its levels at the two edges and its planar average:

```
       N       E                     dE             d eps       ncg     rms          rms(c)
DAV:   1    -0.157253263090E+03   -0.15725E+03   -0.10551E-02  1005   0.113E+00    0.180E-01
DAV:   2    -0.157253406362E+03   -0.14327E-03   -0.45486E-03  1020   0.329E-01    0.125E-01
DAV:   3    -0.157252818314E+03    0.58805E-03   -0.66921E-04  1125   0.234E-01    0.676E-02
DAV:   4    -0.157252547967E+03    0.27035E-03   -0.48957E-04  1005   0.203E-01    0.414E-02
DAV:   5    -0.157252406920E+03    0.14105E-03   -0.35975E-04  1005   0.846E-02    0.276E-02
DAV:   6    -0.157252427765E+03   -0.20844E-04   -0.13183E-04   930   0.651E-02    0.208E-02
DAV:   7    -0.157252394293E+03    0.33471E-04   -0.21355E-05   930   0.341E-02    0.178E-02
DAV:   8    -0.157252315323E+03    0.78970E-04   -0.17164E-05   930   0.520E-02    0.134E-02
DAV:   9    -0.157252241100E+03    0.74223E-04   -0.48260E-05   930   0.610E-02    0.767E-03
DAV:  10    -0.157252203221E+03    0.37879E-04   -0.64501E-05  1035   0.501E-02    0.548E-03
DAV:  11    -0.157252181935E+03    0.21286E-04   -0.37197E-05   975   0.477E-02    0.515E-03
DAV:  12    -0.157252175972E+03    0.59631E-05   -0.33330E-05  1035   0.377E-02    0.505E-03
DAV:  13    -0.157252180396E+03   -0.44241E-05   -0.27794E-05   810   0.117E-02    0.485E-03
DAV:  14    -0.157252180783E+03   -0.38698E-06   -0.13353E-06   600   0.584E-03
   1 F= -.15725218E+03 E0= -.15725218E+03  d E =-.114015E-16

 k-point     1 :       0.0000    0.0000    0.0000
  band No.  band energies     occupation 
    150      -1.0451      2.00000
    151      -1.0417      2.00000
    152      -0.9431      2.00000
    153       1.1422      0.00000
    154       1.7857      0.00000
    155       2.0654      0.00000

−24.40 3.619; −23.90 3.619; −23.40 3.619; −22.90 3.618; −22.40 3.618; −21.90 3.618; −21.40 3.618; −20.90 3.618; −20.40 3.617; −19.90 3.613; −19.40 3.600; −18.90 3.548; −18.40 3.324; −17.90 2.301; −17.40 −1.947; −16.90 −4.555; −16.40 −2.219; −15.90 1.895; −15.40 1.346; −14.90 −3.204; −14.40 −4.372; −13.90 −0.729; −13.40 2.306; −12.90 1.318; −12.40 −3.285; −11.90 −4.323; −11.40 −0.607; −10.90 2.360; −10.40 1.000; −9.90 −3.572; −9.40 −4.197; −8.90 −0.122; −8.40 2.299; −7.90 0.566; −7.40 −3.878; −6.90 −3.928; −6.40 0.375; −5.90 2.410; −5.40 0.021; −4.90 −4.092; −4.40 −3.723; −3.90 0.799; −3.40 2.236; −2.90 −0.369; −2.40 −4.264; −1.90 −3.306; −1.40 1.245; −0.90 2.277; −0.40 −1.406; 0.10 −4.275; 0.60 −2.447; 1.10 1.912; 1.60 2.714; 2.10 0.075; 2.60 −4.966; 3.10 −6.255; 3.60 −3.941; 4.10 −2.304; 4.60 −4.406; 5.10 −4.682; 5.60 −2.493; 6.10 −3.452; 6.60 −6.147; 7.10 −5.447; 7.60 −0.663; 8.10 2.556; 8.60 2.240; 9.10 −1.699; 9.60 −4.358; 10.10 −2.076; 10.60 2.071; 11.10 1.815; 11.60 −2.670; 12.10 −4.466; 12.60 −1.283; 13.10 2.113; 13.60 1.615; 14.10 −2.833; 14.60 −4.500; 15.10 −1.343; 15.60 2.102; 16.10 0.637; 16.60 −3.830; 17.10 −4.075; 17.60 0.268; 18.10 2.881; 18.60 3.416; 19.10 3.533; 19.60 3.560; 20.10 3.567; 20.60 3.569; 21.10 3.569; 21.60 3.569; 22.10 3.569; 22.60 3.570; 23.10 3.570; 23.60 3.570; 24.10 3.570; 24.60 3.570
```

The crystal in HSE06:

```
       N       E                     dE             d eps       ncg     rms          rms(c)
DAV:   1    -0.160642122145E+03   -0.16064E+03   -0.25298E-02  2148   0.238E+00    0.415E-01
DAV:   2    -0.160641573426E+03    0.54872E-03   -0.16046E-02  1860   0.777E-01    0.184E-01
DAV:   3    -0.160640589304E+03    0.98412E-03   -0.35399E-03  2220   0.517E-01    0.117E-01
DAV:   4    -0.160640357420E+03    0.23188E-03   -0.12486E-03  1788   0.266E-01    0.680E-02
DAV:   5    -0.160640218373E+03    0.13905E-03   -0.27354E-04  2256   0.588E-02    0.583E-02
DAV:   6    -0.160640322743E+03   -0.10437E-03   -0.73259E-05  1692   0.447E-02    0.575E-02
DAV:   7    -0.160640306131E+03    0.16612E-04   -0.10406E-05  1392   0.214E-02    0.607E-02
DAV:   8    -0.160639875956E+03    0.43018E-03   -0.29368E-04  2196   0.299E-01    0.152E-01
DAV:   9    -0.160639553557E+03    0.32240E-03   -0.59385E-04  2172   0.161E-01    0.127E-01
DAV:  10    -0.160639699676E+03   -0.14612E-03   -0.42667E-04  2280   0.113E-01    0.178E-01
DAV:  11    -0.160639571960E+03    0.12772E-03   -0.99374E-05  2304   0.767E-02    0.155E-01
DAV:  12    -0.160639431670E+03    0.14029E-03   -0.32500E-04  2088   0.113E-01    0.101E-01
DAV:  13    -0.160639428696E+03    0.29736E-05   -0.26667E-04  2280   0.542E-02    0.729E-02
DAV:  14    -0.160639433036E+03   -0.43400E-05   -0.37887E-05  2112   0.362E-02    0.734E-02
DAV:  15    -0.160639437666E+03   -0.46297E-05   -0.37789E-05  1644   0.149E-02    0.770E-02
DAV:  16    -0.160639435804E+03    0.18623E-05   -0.79794E-06  1404   0.258E-02
   1 F= -.16063944E+03 E0= -.16063944E+03  d E =-.188108E-26

 k-point     3 :       0.0000    0.5000    0.0000
  band No.  band energies     occupation 
    150      -0.0440      2.00000
    151       0.5993      2.00000
    152       0.6011      2.00000
    153       3.2620      0.00000
    154       3.2661      0.00000
    155       4.0975      0.00000

 k-point     1 :       0.0000    0.0000    0.0000
  band No.  band energies     occupation 
    150       0.2866      2.00000
    151       0.2939      2.00000
    152       0.4028      2.00000
    153       2.4171      0.00000
    154       3.0653      0.00000
    155       3.3499      0.00000
```

| eV | r²SCAN+rVV10 | HSE06 |
| --- | --- | --- |
| Slab (2×1×1): vacuum level | 3.569 | 3.595 |
| Slab: highest filled level | −0.190 | −0.943 |
| Slab: their difference | 3.759 | 4.538 |
| Crystal (3×2×1): highest filled level | 1.224 | 0.601 |
| Crystal: lowest empty level | 2.264 | 2.417 |
| Crystal: gap on that mesh | 1.040 | 1.816 |

HSE06 changes the ionisation energy by 4.538 − 3.759 = +0.779 eV, and the gap by +0.776 eV, to 1.83. The electron affinity therefore changes by +0.003 eV. These changes are applied to every face, which assumes that the thin slab's levels respond as the crystal's do. As a test, the thin slab's own gap goes from 1.183 to 2.085 eV, a change that differs from the crystal's by 0.126 eV. That is taken as the error of the shift, though it tests the gap and not the valence top alone.

## The alignment

| Face | Ionisation energy, r²SCAN+rVV10 (eV) | Electron affinity (eV) | Ionisation energy, shifted by HSE06 (eV) | Electron affinity (eV) |
| --- | --- | --- | --- | --- |
| (1 0 −7) | 4.08 | 3.03 | 4.86 | 3.03 |

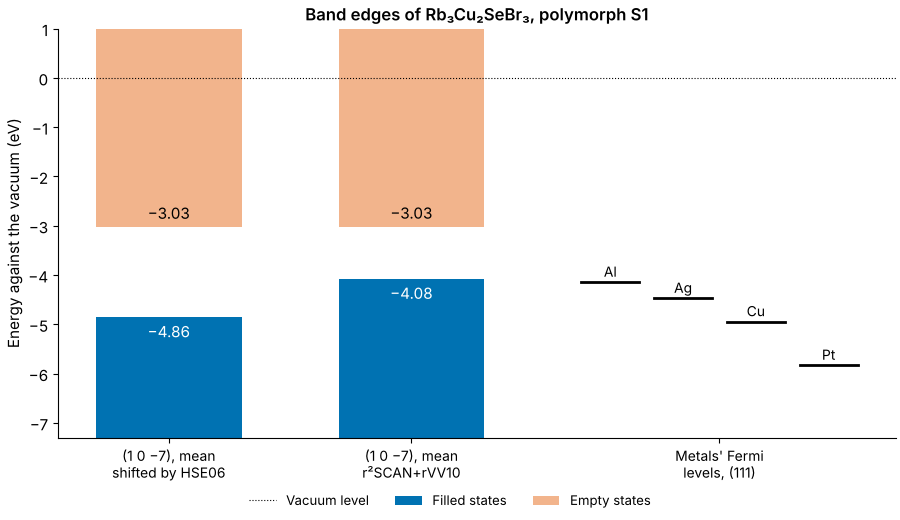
The band edges against the vacuum, face by face, beside the Fermi levels of metals as calculated in r²SCAN+rVV10. A mean is that of a slab's two unlike sides.

In r²SCAN+rVV10 the (1 0 −7) slab has no state as much as 0.15 eV inside the crystal's gap, on its k-mesh.

By the Schottky–Mott rule a metal of work function Φ has a barrier of Φ less the affinity for electrons, and of the ionisation energy less Φ for holes. A negative barrier means that carriers spill in. Real interfaces have states of their own, which draw the barriers toward a common value. The metals' work functions come from (111) slabs, calculated in r²SCAN+rVV10 by the same method. For each, the Fermi level and the planar average were:

```
Al, 9 layers, 20×20×1 mesh

 E-fermi :   4.0038     XC(G=0):  -7.6679     alpha+bet : -9.9940

−14.64 8.146; −13.14 8.146; −11.64 8.032; −10.14 3.371; −8.64 −3.695; −7.14 −11.490; −5.64 3.044; −4.14 −6.661; −2.64 −9.401; −1.14 3.188; 0.36 −9.142; 1.86 −6.858; 3.36 3.047; 4.86 −11.383; 6.36 −4.547; 7.86 2.814; 9.36 −13.411; 10.86 7.278; 12.36 8.130; 13.86 8.147; 15.36 8.145
```

So Al has 8.146 − (4.004) = 4.14 eV.

```
Ag, 9 layers, 20×20×1 mesh

 E-fermi :   3.0705     XC(G=0):  -8.9833     alpha+bet : -6.3007

−15.12 7.538; −13.62 7.537; −12.12 7.489; −10.62 5.384; −9.12 −10.134; −7.62 −4.396; −6.12 2.654; −4.62 −13.264; −3.12 0.235; −1.62 −0.237; −0.12 −13.071; 1.38 2.918; 2.88 −5.026; 4.38 −9.917; 5.88 3.656; 7.38 −9.875; 8.88 −4.741; 10.38 3.585; 11.88 7.450; 13.38 7.536; 14.88 7.538
```

So Ag has 7.538 − (3.070) = 4.47 eV.

```
Cu, 10 layers, 22×22×1 mesh

 E-fermi :   1.7365     XC(G=0):  -9.4817     alpha+bet : -7.3724

−14.81 6.679; −13.31 6.674; −11.81 6.627; −10.31 4.255; −8.81 −5.879; −7.31 −8.695; −5.81 −1.137; −4.31 0.255; −2.81 −7.567; −1.31 −7.301; 0.19 0.661; 1.69 −1.623; 3.19 −9.003; 4.69 −5.147; 6.19 1.355; 7.69 −3.765; 9.19 −9.046; 10.69 5.743; 12.19 6.656; 13.69 6.675; 15.19 6.680
```

So Cu has 6.679 − (1.736) = 4.94 eV.

```
Pt, 9 layers, 20×20×1 mesh

 E-fermi :   4.3449     XC(G=0): -10.1580     alpha+bet : -9.2344

−14.69 10.172; −13.19 10.170; −11.69 10.127; −10.19 6.765; −8.69 −10.223; −7.19 −10.721; −5.69 3.965; −4.19 −12.144; −2.69 −10.215; −1.19 3.995; 0.31 −12.902; 1.81 −9.117; 3.31 3.831; 4.81 −13.684; 6.31 −8.427; 7.81 4.113; 9.31 −14.334; 10.81 9.616; 12.31 10.164; 13.81 10.171; 15.31 10.172
```

So Pt has 10.172 − (4.345) = 5.83 eV.

The barriers are those on (1 0 −7), as the mean of its two sides, in the HSE06-shifted levels, whose ionisation energy is 4.86 eV and affinity 3.03 eV.

| Metal | Φ on (111) (eV) | Barrier for electrons (eV) | Barrier for holes (eV) |
| --- | --- | --- | --- |
| Al | 4.14 | 1.11 | 0.72 |
| Ag | 4.47 | 1.43 | 0.39 |
| Cu | 4.94 | 1.91 | −0.08 |
| Pt | 5.83 | 2.79 | −0.97 |

## Wall times

VASP, r²SCAN+rVV10: the crystal of 36 atoms on a 5×4×1 mesh took 32 minutes on a machine with 16 CPU cores. VASP, HSE06 and r²SCAN+rVV10 together: the crystal of 36 atoms on a 3×2×1 mesh took 81 minutes on a machine with 60 CPU cores. VASP, HSE06 and r²SCAN+rVV10 together: the thin slab of 36 atoms on a 2×1×1 mesh took 140 minutes on half of a machine with 60 CPU cores.

## Result

On (1 0 −7), the lowest of the faces that give band edges in DFT, the ionisation energy is 4.86 ± 0.17 eV and the electron affinity 3.03 ± 0.17 eV in the HSE06-shifted levels, with a gap of 1.83 eV. These are the means of its two unlike sides. The error in eV is 0.097 for the inner cores' scatter, 0.023 for the field inside, 0.042 for the last step of the relaxation, 0.000 for the mesh and 0.126 for the hybrid's shift, which combine as √(0.097² + 0.023² + 0.042² + 0.000² + 0.126²) = 0.166, and leaves out the functional's own. In r²SCAN+rVV10 they are 4.08 and 3.03 eV, which shows how much the functional matters.

By the Schottky–Mott rule, which ignores the interface's own states, the barrier for electrons from Al is 1.11 eV, and that for holes from Pt is none. Water's redox levels weren't simulated, so nothing is claimed about splitting it.

## Limits

The faces are clean and in vacuum. Water, adsorbates or another termination add dipoles, which would move these levels. Spin–orbit coupling is left out, and would move an edge that lies on a heavy element.
